# Infrared spectrum and reflectivity: TaTlRuO5, polymorph S9

The nominal charges in TaTlRuO5 are Ta +5, Tl +1, Ru +4 and O -2.

## The lines

A vibration absorbs infrared light if it moves charge. Its dipole p is the sum over the atoms of the Born charge times the mass-weighted eigenvector over the root of the mass. The modes are from r²SCAN+rVV10 with a Hubbard U of 3.64 eV on Ru and the Born charges from HSE06, both in our DFT code. A line's strength, averaged over directions, is 974.88 |p|² in km/mol of cells, with p in e/√amu. For the strongest, at 493 cm⁻¹ (B3u), that is 974.88 × 10.80830 = 10536.8 km/mol, or 2634.2 for each of the cell's 4 formula units.

The log of the vibrations tells of the spins and the U.

| cm⁻¹ | µm | Symmetry | Strength (km/mol per formula unit) | Share of all (%) | Share along x, y, z (%) | Kinetic energy and motion |
| --- | --- | --- | --- | --- | --- | --- |
| 46.3 | 215.8 | B2u (∥ b) | 11.5 | 0.1 | 0 100 0 | Tl 63%, Ta 25% |
| 51.9 | 192.6 | B1u (∥ c) | 0.0750 | 0.0 | 0 0 100 | Tl 71%, Ta 24% |
| 73.1 | 136.9 | B1u (∥ c) | 10.8 | 0.1 | 0 0 100 | Tl 59%, Ta 31% |
| 74.3 | 134.6 | B3u (∥ a) | 0.0563 | 0.0 | 100 0 0 | Tl 97% |
| 89.1 | 112.2 | B3u (∥ a) | 44.9 | 0.4 | 100 0 0 | Tl 63%, Ru 17% |
| 105.7 | 94.6 | B3u (∥ a) | 1.18 | 0.0 | 100 0 0 | Ta 44%, Ru 33%, O 20% |
| 112.0 | 89.3 | B1u (∥ c) | 25.7 | 0.2 | 0 0 100 | Ta 52%, Tl 29%, O 18% |
| 122.2 | 81.8 | B3u (∥ a) | 24.5 | 0.2 | 100 0 0 | Ta 67%, O 17%, Ru 15% |
| 124.9 | 80.0 | B2u (∥ b) | 26.4 | 0.2 | 0 100 0 | Ru 52%, Ta 35% |
| 197.3 | 50.7 | B1u (∥ c) | 320 | 2.6 | 0 0 100 | Ru 39%, O 32%, Ta 25% |
| 223.6 | 44.7 | B3u (∥ a) | 0.0093 | 0.0 | 100 0 0 | Ru 70%, O 21% |
| 264.8 | 37.8 | B1u (∥ c) | 0.289 | 0.0 | 0 0 100 | O 66%, Ru 31% |
| 274.0 | 36.5 | B2u (∥ b) | 1599 | 12.9 | 0 100 0 | O 91%; stretches Ta–O |
| 289.3 | 34.6 | B3u (∥ a) | 7.02 | 0.1 | 100 0 0 | O 96% |
| 290.4 | 34.4 | B1u (∥ c) | 0.779 | 0.0 | 0 0 100 | O 58%, Ru 38% |
| 320.0 | 31.2 | B3u (∥ a) | 567 | 4.6 | 100 0 0 | O 80%, Ru 20% |
| 332.0 | 30.1 | B2u (∥ b) | 261 | 2.1 | 0 100 0 | O 91% |
| 333.2 | 30.0 | B1u (∥ c) | 791 | 6.4 | 0 0 100 | O 84% |
| 341.8 | 29.3 | B3u (∥ a) | 1394 | 11.2 | 100 0 0 | O 88% |
| 395.1 | 25.3 | B1u (∥ c) | 1093 | 8.8 | 0 0 100 | O 69%, Ru 26% |
| 412.0 | 24.3 | B1u (∥ c) | 12.8 | 0.1 | 0 0 100 | O 93% |
| 425.2 | 23.5 | B3u (∥ a) | 214 | 1.7 | 100 0 0 | O 99% |
| 452.7 | 22.1 | B1u (∥ c) | 65.4 | 0.5 | 0 0 100 | O 85% |
| 466.5 | 21.4 | B1u (∥ c) | 2.55 | 0.0 | 0 0 100 | O 83%; stretches Ta–O |
| 468.0 | 21.4 | B3u (∥ a) | 453 | 3.6 | 100 0 0 | O 81%, Ta 16%; stretches Ta–O |
| 475.4 | 21.0 | B2u (∥ b) | 0.237 | 0.0 | 0 100 0 | O 98%; stretches Ru–O |
| 492.8 | 20.3 | B3u (∥ a) | 2634 | 21.2 | 100 0 0 | O 94%; stretches Ru–O |
| 507.4 | 19.7 | B3u (∥ a) | 276 | 2.2 | 100 0 0 | O 93%; stretches Ta–O |
| 523.7 | 19.1 | B2u (∥ b) | 1673 | 13.5 | 0 100 0 | O 90%; stretches Ru–O |
| 582.2 | 17.2 | B3u (∥ a) | 309 | 2.5 | 100 0 0 | O 90%; stretches Ta–O and Ru–O |
| 590.9 | 16.9 | B1u (∥ c) | 96.1 | 0.8 | 0 0 100 | O 97%; stretches Ta–O and Ru–O |
| 640.0 | 15.6 | B1u (∥ c) | 265 | 2.1 | 0 0 100 | O 96%; stretches Ta–O and Ru–O |
| 646.2 | 15.5 | B2u (∥ b) | 136 | 1.1 | 0 100 0 | O 98%; stretches Ta–O and Ru–O |
| 666.3 | 15.0 | B3u (∥ a) | 1.48 | 0.0 | 100 0 0 | O 96%; stretches Ta–O |
| 713.5 | 14.0 | B3u (∥ a) | 16.6 | 0.1 | 100 0 0 | O 100%; stretches Ta–O |
| 715.6 | 14.0 | B1u (∥ c) | 70.7 | 0.6 | 0 0 100 | O 96%; stretches Ta–O |
| 769.2 | 13.0 | B1u (∥ c) | 5.03 | 0.0 | 0 0 100 | O 100%; stretches Ru–O |

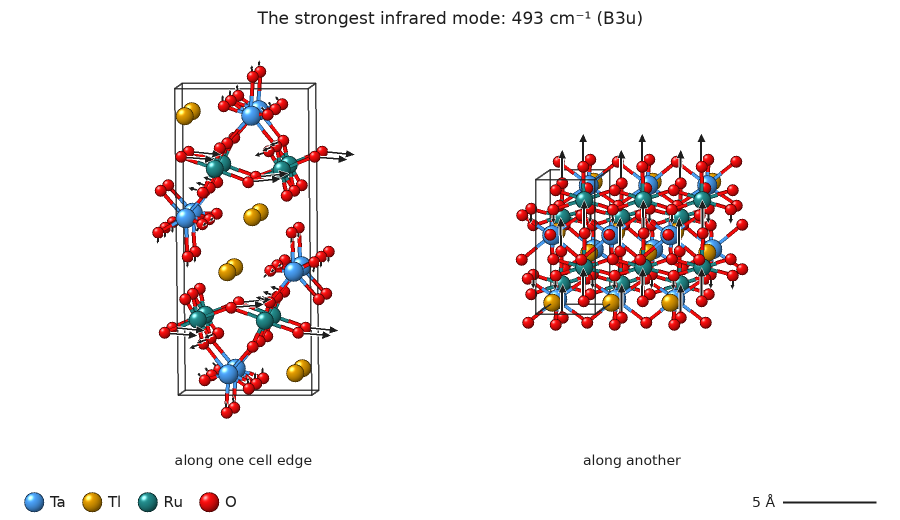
The strongest infrared mode of polymorph S9 of TaTlRuO5, at 493 cm⁻¹ (B3u). Its kinetic energy and motion: O 94%; stretches Ru–O. The arrows give the atoms' displacements, much enlarged and seen along two edges of the cell. Those under 15% of the largest are left out.

## The spectrum

A line's oscillator tensor is S(αβ) = 4π(e²/4πε₀) p(α) p(β)/V, with e²/4πε₀ = 14.400 eV Å and V = 383.00 Å³, times 521.47² to put it in cm⁻². With ε∞, from the permittivity's run, in the last row:

| cm⁻¹ | S xx | yy | zz | yz | xz | xy |
| --- | --- | --- | --- | --- | --- | --- |
| 46.3 | 0 | 6044 | 0 | 0 | 0 | 0 |
| 51.9 | 0 | 0 | 40 | 0 | 0 | 0 |
| 73.1 | 0 | 0 | 5671 | 0 | 0 | 0 |
| 74.3 | 30 | 0 | 0 | 0 | 0 | 0 |
| 89.1 | 23681 | 0 | 0 | 0 | 0 | 0 |
| 105.7 | 622 | 0 | 0 | 0 | 0 | 0 |
| 112.0 | 0 | 0 | 13522 | 0 | 0 | 0 |
| 122.2 | 12890 | 0 | 0 | 0 | 0 | 0 |
| 124.9 | 0 | 13936 | 0 | 0 | 0 | 0 |
| 197.3 | 0 | 0 | 168427 | 0 | 0 | 0 |
| 223.6 | 5 | 0 | 0 | 0 | 0 | 0 |
| 264.8 | 0 | 0 | 152 | 0 | 0 | 0 |
| 274.0 | 0 | 842990 | 0 | 0 | 0 | 0 |
| 289.3 | 3699 | 0 | 0 | 0 | 0 | 0 |
| 290.4 | 0 | 0 | 410 | 0 | 0 | 0 |
| 320.0 | 299033 | 0 | 0 | 0 | 0 | 0 |
| 332.0 | 0 | 137439 | 0 | 0 | 0 | 0 |
| 333.2 | 0 | 0 | 416798 | 0 | 0 | 0 |
| 341.8 | 734854 | 0 | 0 | 0 | 0 | 0 |
| 395.1 | 0 | 0 | 576293 | 0 | 0 | 0 |
| 412.0 | 0 | 0 | 6737 | 0 | 0 | 0 |
| 425.2 | 112801 | 0 | 0 | 0 | 0 | 0 |
| 452.7 | 0 | 0 | 34481 | 0 | 0 | 0 |
| 466.5 | 0 | 0 | 1344 | 0 | 0 | 0 |
| 468.0 | 238549 | 0 | 0 | 0 | 0 | 0 |
| 475.4 | 0 | 125 | 0 | 0 | 0 | 0 |
| 492.8 | 1388618 | 0 | 0 | 0 | 0 | 0 |
| 507.4 | 145248 | 0 | 0 | 0 | 0 | 0 |
| 523.7 | 0 | 881871 | 0 | 0 | 0 | 0 |
| 582.2 | 162981 | 0 | 0 | 0 | 0 | 0 |
| 590.9 | 0 | 0 | 50671 | 0 | 0 | 0 |
| 640.0 | 0 | 0 | 139491 | 0 | 0 | 0 |
| 646.2 | 0 | 71625 | 0 | 0 | 0 | 0 |
| 666.3 | 778 | 0 | 0 | 0 | 0 | 0 |
| 713.5 | 8745 | 0 | 0 | 0 | 0 | 0 |
| 715.6 | 0 | 0 | 37287 | 0 | 0 | 0 |
| 769.2 | 0 | 0 | 2649 | 0 | 0 | 0 |
| ε∞ | 9.310 | 8.668 | 7.467 | 0.000 | 0.000 | 0.000 |

Each line is a damped oscillator, which adds S/(ω₀² − ω² − iγω) to ε∞. A harmonic calculation gives no γ, so for drawing and tabulating the curves it is set to 3 cm⁻¹ plus 2% of ω₀, which is a setting and not a result. The peaks' heights rest on that, and their areas don't. With the complex index N = √ε, the reflectivity at normal incidence is |(N − 1)/(N + 1)|² and the absorption coefficient is 4πω Im N, with ω in cm⁻¹. Where a line is strong enough for its longitudinal frequency to lie well above it compared with the damping, the real part of the permittivity along its polarisation is negative over much of the range between the two, so light of that polarisation is strongly reflected there (a reststrahlen band), with a peak reflectivity that depends on the assumed damping.

| cm⁻¹ | ε xx (real, imaginary) | ε yy (real, imaginary) | ε zz (real, imaginary) | Reflectivity along x, y, z (%) | Mean absorption (cm⁻¹) |
| --- | --- | --- | --- | --- | --- |
| 10 | 31.02, 0.03 | 28.40, 0.08 | 22.23, 0.03 | 48.4 46.8 42.3 | 0.550 |
| 20 | 31.19, 0.07 | 28.97, 0.19 | 22.37, 0.06 | 48.5 47.1 42.4 | 2.57 |
| 30 | 31.51, 0.12 | 30.44, 0.51 | 22.64, 0.10 | 48.7 48.0 42.6 | 8.45 |
| 40 | 32.02, 0.18 | 36.01, 3.01 | 23.09, 0.16 | 48.9 51.1 43.0 | 47.4 |
| 50 | 32.82, 0.28 | 12.96, 7.38 | 23.90, 0.37 | 49.4 36.1 43.6 | 220 |
| 60 | 34.15, 0.48 | 22.29, 0.79 | 25.34, 0.65 | 50.1 42.3 44.7 | 47.5 |
| 70 | 36.76, 1.01 | 24.56, 0.39 | 31.28, 6.31 | 51.4 44.1 49.1 | 200 |
| 80 | 43.88, 3.78 | 25.83, 0.32 | 18.66, 1.91 | 54.5 45.0 39.1 | 180 |
| 90 | 12.80, 49.15 | 26.92, 0.35 | 22.66, 0.79 | 64.2 45.8 42.6 | 1687 |
| 100 | 20.41, 3.18 | 28.20, 0.48 | 26.04, 1.37 | 41.0 46.7 45.2 | 222 |
| 110 | 26.88, 2.09 | 30.24, 0.92 | 33.34, 14.81 | 45.9 47.9 52.1 | 709 |
| 120 | 34.83, 12.28 | 35.95, 5.15 | 16.35, 2.60 | 52.0 51.3 36.8 | 891 |
| 130 | 20.80, 2.51 | 19.56, 4.90 | 20.98, 0.92 | 41.2 40.7 41.2 | 504 |
| 140 | 24.99, 0.80 | 25.30, 1.03 | 23.49, 0.77 | 44.5 44.7 43.3 | 154 |
| 150 | 26.91, 0.54 | 27.65, 0.69 | 25.88, 0.91 | 45.8 46.3 45.1 | 130 |
| 160 | 28.25, 0.47 | 29.40, 0.66 | 28.87, 1.28 | 46.7 47.4 47.1 | 150 |
| 170 | 29.38, 0.46 | 31.10, 0.72 | 33.47, 2.19 | 47.4 48.4 49.8 | 210 |
| 180 | 30.45, 0.47 | 32.96, 0.84 | 42.37, 5.03 | 48.0 49.5 54.0 | 378 |
| 190 | 31.53, 0.51 | 35.14, 1.02 | 67.10, 23.35 | 48.7 50.6 62.5 | 1223 |
| 200 | 32.67, 0.57 | 37.81, 1.29 | -40.37, 75.22 | 49.3 51.9 80.2 | 6772 |
| 210 | 33.93, 0.65 | 41.25, 1.69 | -10.88, 8.77 | 50.0 53.4 71.5 | 3266 |
| 220 | 35.35, 0.75 | 45.86, 2.34 | 2.60, 3.16 | 50.7 55.2 16.4 | 1012 |
| 230 | 36.98, 0.88 | 52.44, 3.48 | 8.83, 1.79 | 51.5 57.4 25.3 | 590 |
| 240 | 38.91, 1.05 | 62.65, 5.72 | 12.74, 1.32 | 52.4 60.3 31.8 | 633 |
| 250 | 41.25, 1.30 | 80.60, 11.18 | 15.74, 1.16 | 53.4 64.1 35.8 | 909 |
| 260 | 44.19, 1.65 | 119.52, 30.73 | 18.42, 1.19 | 54.6 69.9 38.8 | 1804 |
| 270 | 48.02, 2.22 | 200.50, 192.30 | 21.05, 1.32 | 55.9 80.0 41.3 | 7375 |
| 280 | 53.35, 3.28 | -150.84, 121.27 | 24.13, 1.61 | 57.7 90.9 43.8 | 15845 |
| 290 | 60.02, 6.07 | -68.66, 24.45 | 27.89, 2.30 | 59.6 92.4 46.5 | 10959 |
| 300 | 72.01, 8.76 | -34.87, 10.45 | 33.15, 3.31 | 62.4 91.1 49.7 | 8510 |
| 310 | 96.65, 23.63 | -16.59, 7.04 | 41.87, 6.09 | 67.1 83.7 53.9 | 7560 |
| 320 | 72.52, 110.49 | -1.55, 9.18 | 59.36, 16.24 | 73.6 44.7 60.2 | 11843 |
| 330 | 66.34, 50.85 | 4.50, 39.11 | 78.34, 92.04 | 66.0 62.3 71.9 | 16205 |
| 340 | 76.00, 198.78 | -25.06, 12.97 | -39.53, 44.34 | 79.8 84.2 81.1 | 29147 |
| 350 | -82.66, 60.85 | -13.58, 4.15 | -9.80, 11.85 | 88.5 86.3 66.1 | 24777 |
| 360 | -36.38, 17.08 | -7.45, 2.31 | 6.52, 7.32 | 87.4 82.7 30.8 | 15425 |
| 370 | -14.56, 8.38 | -3.49, 1.61 | 20.09, 8.34 | 78.7 70.4 42.6 | 10515 |
| 380 | -1.84, 5.51 | -0.55, 1.27 | 38.82, 16.96 | 41.4 29.7 54.6 | 6793 |
| 390 | 7.31, 4.48 | 1.82, 1.08 | 65.37, 72.72 | 25.9 5.2 69.1 | 8504 |
| 400 | 15.25, 4.51 | 3.86, 0.98 | -65.85, 74.81 | 36.3 11.4 84.9 | 16614 |
| 410 | 23.77, 6.19 | 5.70, 0.94 | -41.07, 17.74 | 44.4 17.2 88.8 | 12667 |
| 420 | 33.43, 16.37 | 7.45, 0.95 | -25.73, 7.25 | 52.6 21.7 90.3 | 11737 |
| 430 | 17.11, 17.87 | 9.19, 1.00 | -16.63, 4.10 | 47.6 25.6 89.6 | 11217 |
| 440 | 28.82, 9.06 | 11.01, 1.12 | -10.52, 3.49 | 48.4 29.0 83.8 | 7906 |
| 450 | 43.11, 11.26 | 13.01, 1.31 | -7.10, 6.92 | 55.0 32.2 64.3 | 7443 |
| 460 | 62.58, 25.11 | 15.34, 1.63 | -9.94, 3.86 | 61.9 35.4 81.3 | 9586 |
| 470 | 48.93, 54.95 | 18.23, 2.17 | -7.06, 1.80 | 65.3 38.7 85.0 | 12685 |
| 480 | 77.58, 54.72 | 22.07, 3.12 | -4.85, 1.10 | 67.6 42.4 84.7 | 11046 |
| 490 | 79.15, 190.79 | 27.71, 5.00 | -3.19, 0.82 | 79.3 46.8 80.8 | 21051 |
| 500 | -102.07, 108.74 | 36.98, 9.56 | -1.87, 0.67 | 87.9 52.3 72.1 | 28016 |
| 510 | -80.70, 46.99 | 54.02, 24.68 | -0.76, 0.58 | 89.9 60.1 51.6 | 25417 |
| 520 | -57.27, 17.34 | 56.95, 96.96 | 0.20, 0.53 | 92.8 72.1 11.6 | 29068 |
| 530 | -40.21, 9.07 | -57.38, 66.18 | 1.09, 0.50 | 93.5 83.9 1.4 | 33590 |
| 540 | -29.51, 5.92 | -38.70, 18.25 | 1.93, 0.51 | 93.3 87.7 3.3 | 27198 |
| 550 | -21.84, 4.61 | -24.40, 7.80 | 2.77, 0.56 | 91.9 88.9 6.7 | 22731 |
| 560 | -15.43, 4.57 | -16.53, 4.29 | 3.69, 0.69 | 87.4 89.1 10.4 | 19347 |
| 570 | -9.01, 7.17 | -11.66, 2.74 | 4.81, 1.03 | 69.7 88.4 14.6 | 16415 |
| 580 | -9.49, 19.27 | -8.32, 1.93 | 6.31, 2.26 | 64.2 87.0 20.3 | 17690 |
| 590 | -21.79, 10.18 | -5.85, 1.48 | 5.00, 6.22 | 84.4 84.1 27.6 | 20871 |
| 600 | -17.04, 3.85 | -3.88, 1.23 | 2.30, 2.99 | 90.4 78.3 15.6 | 17608 |
| 610 | -13.41, 2.17 | -2.19, 1.14 | 4.25, 1.81 | 92.2 64.7 14.3 | 14385 |
| 620 | -10.88, 1.49 | -0.59, 1.25 | 6.42, 2.37 | 92.7 30.8 20.7 | 12363 |
| 630 | -8.97, 1.14 | 1.17, 1.91 | 9.00, 5.70 | 92.7 10.8 30.0 | 12250 |
| 640 | -7.44, 0.92 | 2.56, 4.83 | 2.60, 14.07 | 92.4 23.5 44.9 | 17041 |
| 650 | -6.15, 0.78 | -2.86, 6.04 | -3.58, 5.49 | 91.6 47.1 51.2 | 18844 |
| 660 | -5.05, 0.71 | -2.55, 2.07 | -1.23, 2.08 | 90.2 55.9 37.9 | 14688 |
| 670 | -4.16, 0.64 | -1.12, 1.00 | 0.42, 1.13 | 88.6 48.3 10.0 | 10715 |
| 680 | -3.31, 0.55 | -0.13, 0.63 | 1.55, 0.80 | 87.0 23.6 3.4 | 7859 |
| 690 | -2.51, 0.53 | 0.61, 0.46 | 2.46, 0.75 | 83.0 3.1 5.9 | 6093 |
| 700 | -1.76, 0.60 | 1.19, 0.36 | 3.35, 1.04 | 73.0 0.8 9.8 | 5254 |
| 710 | -1.24, 0.96 | 1.67, 0.30 | 3.84, 2.40 | 52.0 1.9 14.9 | 5616 |
| 720 | -1.29, 0.77 | 2.08, 0.26 | 1.59, 2.59 | 58.6 3.5 14.1 | 6403 |
| 730 | -0.75, 0.44 | 2.44, 0.22 | 1.78, 0.98 | 58.3 4.9 4.7 | 4058 |
| 740 | -0.22, 0.34 | 2.76, 0.20 | 2.42, 0.50 | 39.9 6.3 5.2 | 2410 |
| 750 | 0.24, 0.28 | 3.05, 0.18 | 2.89, 0.35 | 10.6 7.4 6.9 | 1279 |
| 760 | 0.66, 0.25 | 3.31, 0.16 | 3.25, 0.32 | 1.6 8.5 8.3 | 906 |
| 770 | 1.03, 0.23 | 3.55, 0.14 | 3.41, 0.36 | 0.3 9.4 9.0 | 798 |
| 780 | 1.37, 0.21 | 3.77, 0.13 | 3.56, 0.23 | 0.8 10.3 9.5 | 593 |
| 790 | 1.69, 0.19 | 3.97, 0.12 | 3.78, 0.16 | 1.8 11.0 10.3 | 475 |
| 800 | 1.99, 0.18 | 4.16, 0.11 | 3.96, 0.12 | 3.0 11.7 11.0 | 406 |
| 810 | 2.26, 0.16 | 4.33, 0.10 | 4.13, 0.11 | 4.1 12.3 11.6 | 358 |
| 820 | 2.52, 0.15 | 4.49, 0.10 | 4.27, 0.09 | 5.2 12.9 12.1 | 321 |
| 830 | 2.76, 0.14 | 4.64, 0.09 | 4.41, 0.08 | 6.2 13.4 12.6 | 291 |
| 840 | 2.99, 0.14 | 4.78, 0.08 | 4.53, 0.07 | 7.2 13.9 13.0 | 266 |
| 850 | 3.20, 0.13 | 4.91, 0.08 | 4.64, 0.07 | 8.0 14.3 13.4 | 246 |
| 860 | 3.40, 0.12 | 5.04, 0.07 | 4.74, 0.06 | 8.8 14.7 13.7 | 228 |
| 870 | 3.59, 0.11 | 5.16, 0.07 | 4.83, 0.06 | 9.6 15.1 14.0 | 212 |
| 880 | 3.77, 0.11 | 5.27, 0.07 | 4.92, 0.05 | 10.3 15.4 14.3 | 199 |
| 890 | 3.94, 0.10 | 5.37, 0.06 | 5.00, 0.05 | 10.9 15.8 14.6 | 187 |

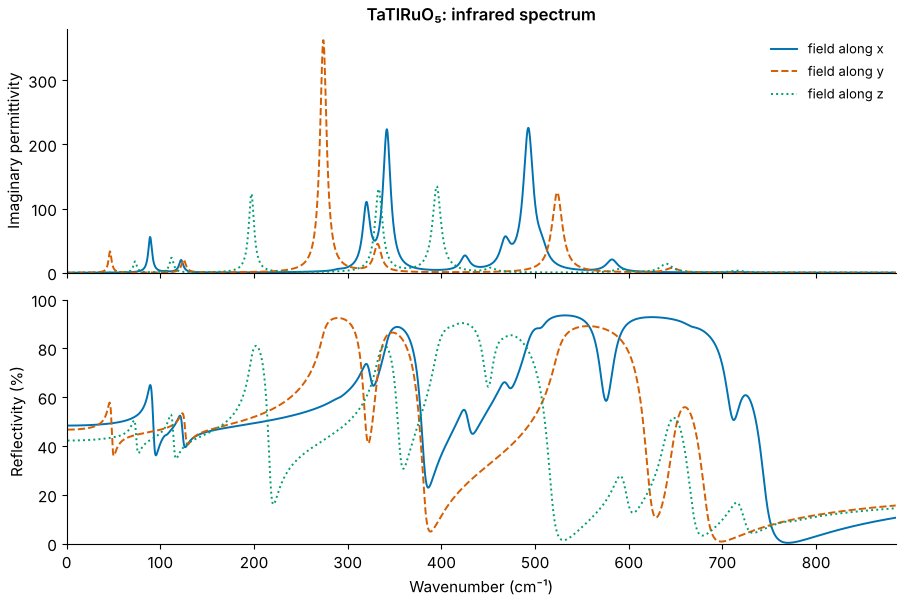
The imaginary permittivity (top) and the reflectivity at normal incidence (bottom) of polymorph S9 of TaTlRuO5, for light polarised along each Cartesian axis. Each line has an assumed width of 3 cm⁻¹ plus 2% of its frequency.

Without damping, the widest bands of negative permittivity are 582–666 cm⁻¹ along x; 524–622 cm⁻¹ along y; 453–518 cm⁻¹ along z. The widest bands were found on a grid that stops at some weak modes' narrow breaks and steps over others; with no break under 0.5 cm⁻¹ ending one, the widest is 582–710 cm⁻¹ along x; only bands with an end that moves by over 3% are named, and only for this ordering.

## Error bars

The whole strength is 12407 ± 12 km/mol per formula unit. Worked out again, it changes by 11.6 with the field's response from the other k-mesh.

The error bars are numerical, and rounded up. They leave out the functional's own error, which is usually the larger, and all effects of temperature.

## Limits

Widths are assumed. Overtones, combinations, free carriers and the shifts that a powder's grains cause are left out.
